# Phonon polaritons: Sr2HSN, polymorph S4

The nominal charges in Sr2HSN are Sr +2, H +1, S -2 and N -3.

The modes are from r²SCAN+rVV10, and the response to a field from r²SCAN, in our DFT code.

Light and a polar vibration of the same frequency mix into a phonon polariton. Its wave vector is k = 2πν√ε(ν), where ε(ν) is ε∞ plus each mode's S/(ν₀² − ν²). The strengths S follow from the Born charges and the modes, and are printed in the log of the infrared spectrum.

With ε∞ of 4.310, 4.308 and 4.225 along x, y and z, and without damping, these give the following. A dash marks a negative permittivity, at which no wave travels.

| cm⁻¹ | ε xx | ε yy | ε zz | k/2π along x, y, z's fields (cm⁻¹) |
| --- | --- | --- | --- | --- |
| 50.4 | 12.90 | 12.58 | 11.00 | 181 179 167 |
| 100.4 | -21.73 | 14.78 | 11.88 | – 386 346 |
| 150.4 | 22.13 | 22.75 | 16.87 | 707 717 618 |
| 200.4 | -13.94 | -147.38 | -99.21 | – – – |
| 250.4 | -356.32 | -6.98 | 5.60 | – – 592 |
| 300.4 | -4.70 | 5.57 | -29.14 | – 709 – |
| 350.4 | -0.16 | -2.26 | -3.08 | – – – |
| 400.4 | 1.58 | 0.88 | 0.31 | 504 376 222 |
| 450.4 | 2.59 | 2.03 | 1.61 | 724 641 572 |
| 500.4 | 3.43 | 2.69 | 2.32 | 926 820 762 |
| 550.4 | 5.51 | 3.17 | 2.77 | 1292 980 915 |
| 600.4 | 1.32 | 3.80 | 3.11 | 689 1170 1059 |
| 650.4 | 2.75 | 1.57 | 3.16 | 1078 815 1156 |
| 700.4 | 3.16 | 3.15 | 3.37 | 1244 1244 1287 |
| 750.4 | 3.38 | 3.43 | 3.51 | 1380 1390 1405 |
| 800.4 | 3.54 | 3.58 | 3.61 | 1505 1515 1520 |
| 850.4 | 3.65 | 3.69 | 3.69 | 1624 1634 1633 |
| 900.4 | 3.73 | 3.77 | 3.75 | 1740 1749 1744 |
| 950.4 | 3.80 | 3.84 | 3.80 | 1854 1861 1854 |
| 1000.4 | 3.86 | 3.89 | 3.85 | 1966 1973 1963 |
| 1050.4 | 3.91 | 3.93 | 3.89 | 2076 2083 2071 |
| 1100.4 | 3.95 | 3.97 | 3.92 | 2186 2192 2179 |
| 1150.4 | 3.98 | 4.00 | 3.95 | 2295 2301 2286 |
| 1200.4 | 4.01 | 4.03 | 3.97 | 2404 2409 2392 |
| 1250.4 | 4.04 | 4.05 | 3.99 | 2512 2517 2498 |
| 1300.4 | 4.06 | 4.07 | 4.01 | 2619 2624 2604 |
| 1350.4 | 4.08 | 4.09 | 4.03 | 2727 2731 2710 |
| 1400.4 | 4.09 | 4.11 | 4.04 | 2834 2838 2816 |
| 1450.4 | 4.11 | 4.12 | 4.06 | 2940 2944 2921 |
| 1500.4 | 4.12 | 4.13 | 4.07 | 3047 3050 3026 |
| 1550.4 | 4.14 | 4.14 | 4.08 | 3153 3156 3131 |
| 1600.4 | 4.15 | 4.16 | 4.09 | 3259 3262 3236 |
| 1650.4 | 4.16 | 4.16 | 4.10 | 3365 3368 3340 |
| 1700.4 | 4.17 | 4.17 | 4.10 | 3471 3474 3445 |
| 1750.4 | 4.17 | 4.18 | 4.11 | 3577 3579 3549 |
| 1800.4 | 4.18 | 4.19 | 4.12 | 3682 3685 3654 |
| 1850.4 | 4.19 | 4.19 | 4.12 | 3787 3790 3758 |
| 1900.4 | 4.20 | 4.20 | 4.13 | 3893 3895 3862 |
| 1950.4 | 4.20 | 4.21 | 4.14 | 3998 4000 3966 |
| 2000.4 | 4.21 | 4.21 | 4.14 | 4103 4105 4070 |
| 2050.4 | 4.21 | 4.22 | 4.15 | 4208 4210 4174 |
| 2100.4 | 4.22 | 4.22 | 4.15 | 4313 4315 4278 |
| 2150.4 | 4.22 | 4.23 | 4.15 | 4418 4420 4382 |
| 2200.4 | 4.23 | 4.23 | 4.16 | 4523 4525 4486 |
| 2250.4 | 4.23 | 4.23 | 4.16 | 4628 4630 4590 |
| 2300.4 | 4.23 | 4.24 | 4.16 | 4733 4735 4694 |
| 2350.4 | 4.24 | 4.24 | 4.17 | 4838 4839 4798 |
| 2400.4 | 4.24 | 4.24 | 4.17 | 4942 4944 4902 |
| 2450.4 | 4.24 | 4.24 | 4.17 | 5047 5049 5006 |
| 2500.4 | 4.25 | 4.25 | 4.18 | 5152 5153 5109 |
| 2550.4 | 4.25 | 4.25 | 4.18 | 5256 5258 5213 |
| 2600.4 | 4.25 | 4.25 | 4.18 | 5361 5362 5317 |
| 2650.4 | 4.25 | 4.25 | 4.18 | 5465 5467 5421 |
| 2700.4 | 4.25 | 4.26 | 4.19 | 5570 5571 5525 |
| 2750.4 | 4.26 | 4.26 | 4.19 | 5674 5676 5629 |
| 2800.4 | 4.26 | 4.26 | 4.19 | 5779 5780 5733 |
| 2850.4 | 4.26 | 4.26 | 4.19 | 5883 5885 5838 |
| 2900.4 | 4.26 | 4.26 | 4.20 | 5988 5990 5942 |
| 2950.4 | 4.26 | 4.27 | 4.20 | 6092 6094 6047 |
| 3000.4 | 4.27 | 4.27 | 4.20 | 6197 6199 6153 |
| 3050.4 | 4.27 | 4.27 | 4.21 | 6301 6304 6259 |
| 3100.4 | 4.27 | 4.27 | 4.22 | 6405 6409 6367 |
| 3150.4 | 4.27 | 4.28 | 4.23 | 6510 6514 6479 |
| 3200.4 | 4.27 | 4.28 | 4.26 | 6614 6622 6603 |
| 3250.4 | 4.27 | 4.30 | 4.38 | 6718 6740 6799 |
| 3300.4 | 4.27 | 4.24 | 3.97 | 6822 6793 6572 |
| 3350.4 | 4.27 | 4.26 | 4.12 | 6927 6917 6804 |
| 3400.4 | 4.28 | 4.27 | 4.15 | 7031 7025 6930 |
| 3450.4 | 4.28 | 4.27 | 4.17 | 7135 7131 7043 |
| 3500.4 | 4.28 | 4.27 | 4.17 | 7239 7236 7152 |
| 3550.4 | 4.28 | 4.27 | 4.18 | 7344 7341 7258 |
| 3600.4 | 4.28 | 4.28 | 4.18 | 7448 7445 7364 |
| 3650.4 | 4.28 | 4.28 | 4.19 | 7552 7550 7468 |
| 3700.4 | 4.28 | 4.28 | 4.19 | 7656 7654 7573 |
| 3750.4 | 4.28 | 4.28 | 4.19 | 7760 7758 7677 |
| 3800.4 | 4.28 | 4.28 | 4.19 | 7865 7862 7781 |
| 3850.4 | 4.28 | 4.28 | 4.19 | 7969 7967 7885 |
| 3900.4 | 4.28 | 4.28 | 4.19 | 8073 8071 7988 |
| 3950.4 | 4.28 | 4.28 | 4.20 | 8177 8175 8092 |
| 4000.4 | 4.29 | 4.28 | 4.20 | 8281 8279 8195 |
| 4050.4 | 4.29 | 4.28 | 4.20 | 8385 8383 8299 |

Where some of the whole tensor's principal values are negative and others positive the crystal is hyperbolic, and guides light on cones. These are the ranges over which the number of negative values stays the same, leaving out those narrower than 3 cm⁻¹:

| From (cm⁻¹) | To (cm⁻¹) | Signs |
| --- | --- | --- |
| 186 | 197 | one principal value negative |
| 198 | 212 | all three negative |
| 214 | 218 | one principal value negative |
| 220 | 223 | one principal value negative |
| 224 | 236 | two negative |
| 237 | 249 | one principal value negative |
| 250 | 279 | two negative |
| 279 | 291 | one principal value negative |
| 292 | 315 | two negative |
| 318 | 354 | all three negative |
| 354 | 378 | two negative |
| 379 | 393 | one principal value negative |
| 573 | 589 | one principal value negative |
| 638 | 644 | one principal value negative |

A flat face binds a surface polariton near where ε rises through −1, and a small sphere resonates where it rises through −2. Taking each axis as if it were isotropic, and leaving out crossings that lie within 1 cm⁻¹ of a mode with strength along that axis:

| Axis | ε = −1 (cm⁻¹) | ε = −2 (cm⁻¹) |
| --- | --- | --- |
| x | 101, 211, 336, 585 | 101, 209, 323, 583 |
| y | 218, 274, 363, 643 | 218, 269, 352, 642 |
| z | 213, 235, 315, 374 | 213, 233, 315, 361 |

With a break of under 0.5 cm⁻¹ taken as none, the widest band in which ε is under −1 is 249.4–335.7 cm⁻¹ along x, 223.8–273.9 cm⁻¹ along y and 317.6–373.7 cm⁻¹ along z. Such a band can end within 1 cm⁻¹ of a mode, and so at a crossing that the table leaves out.

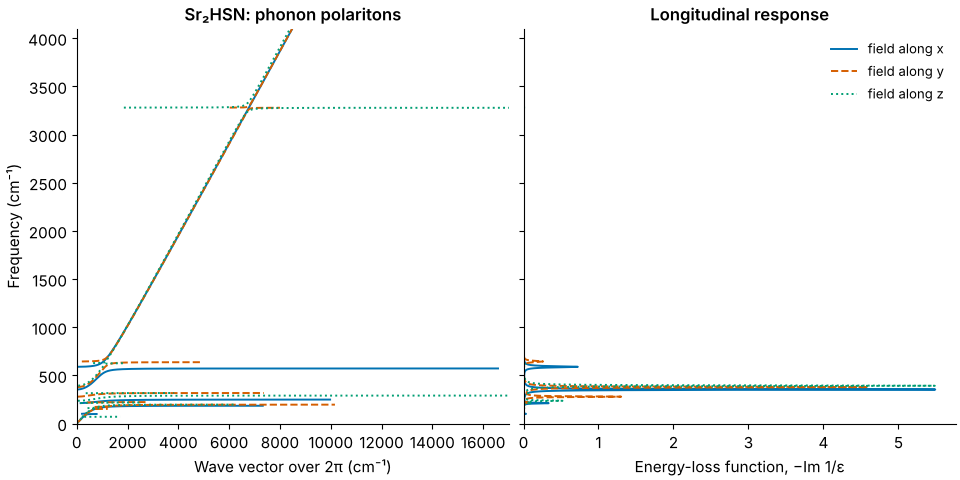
Left: the dispersion of light in polymorph S4 of Sr2HSN, without damping, for a field along each Cartesian axis. No wave travels where a curve is missing. Right: the energy-loss function with the assumed widths, which peaks at the longitudinal frequencies.

The widest ranges over which it is hyperbolic without a break, on a grid with steps of 0.68 cm⁻¹, are 220–317, 354–393 and 573–589 cm⁻¹.
